# Local structure and the atoms' vibrations: Th4Sc2Pd2O13, polymorph F1

The nominal charges in Th4Sc2Pd2O13 are Th +4, Sc +3, Pd +2 and O -2.

The potential here is PET-OMat (pet-omat-s v1.0.0), an open one that learned PBE and covers these elements. It has no spin–orbit coupling, and no bar covers that. Th is given a mass of 232.04, and the heat and damage of radioactive decay are left out.

Total scattering and X-ray absorption fine structure see distances between atoms, blurred by vibration. Neighbours tend to move together, so the blur is less than their separate motions would give. For two atoms joined by the unit vector d, the mean square relative displacement is σ² = d·U₁·d + d·U₂·d − 2⟨(d·u₁)(d·u₂)⟩, where U is an atom's own mean square displacement and the last term is summed over all the phonons with their phases.

Polymorph F1's values are those of ordering F1-1 (C2, 21 atoms) alone. It stands for 100% of the weight at 300 K, which is its own and that of any other orderings that weren't calculated and are assigned to it. It is periodic, so disorder among the sites isn't included.

## Polymorph F1

The phonons are PET-OMat's, from a supercell of 378 atoms and a mesh of 16×8×6 wave vectors. Distances are those of its static structure, with no thermal expansion.

### Near contacts

Each row is a set of contacts that symmetry makes equal, in the first shell of its two elements. Two elements are listed if their shortest distance is within 1.25 times the larger of their nearest-neighbour distances. A shell ends at the widest gap in their distances that begins within 1.35 times the shortest. σ² is in Å². The last column is the share of the two atoms' separate motion at 300 K that their moving together removes.

| Pair | Length (Å) | In the primitive cell | σ² at 20 K | σ² at 100 K | σ² at 200 K | σ² at 300 K | σ² at 450 K | σ² at 600 K | Correlation |
| --- | --- | --- | --- | --- | --- | --- | --- | --- | --- |
| Sc–O | 2.105 | 1 | 0.0037 | 0.0039 | 0.0048 | 0.0060 | 0.0082 | 0.0105 | 52% |
| Sc–O | 2.105 | 1 | 0.0037 | 0.0039 | 0.0048 | 0.0060 | 0.0081 | 0.0104 | 51% |
| Sc–O | 2.137 | 1 | 0.0040 | 0.0041 | 0.0050 | 0.0063 | 0.0085 | 0.0109 | 44% |
| Sc–O | 2.138 | 1 | 0.0040 | 0.0041 | 0.0050 | 0.0063 | 0.0086 | 0.0110 | 44% |
| Sc–O | 2.200 | 1 | 0.0047 | 0.0051 | 0.0067 | 0.0088 | 0.0123 | 0.0160 | 30% |
| Sc–O | 2.201 | 1 | 0.0048 | 0.0051 | 0.0067 | 0.0088 | 0.0124 | 0.0160 | 30% |
| Sc–O | 2.231 | 1 | 0.0048 | 0.0053 | 0.0070 | 0.0092 | 0.0129 | 0.0168 | 27% |
| Sc–O | 2.235 | 1 | 0.0048 | 0.0053 | 0.0071 | 0.0094 | 0.0132 | 0.0171 | 30% |
| Sc–O | 2.265 | 1 | 0.0054 | 0.0060 | 0.0081 | 0.0109 | 0.0154 | 0.0201 | 23% |
| Sc–O | 2.266 | 1 | 0.0054 | 0.0059 | 0.0081 | 0.0108 | 0.0153 | 0.0200 | 23% |
| Sc–O | 2.296 | 1 | 0.0054 | 0.0061 | 0.0084 | 0.0113 | 0.0161 | 0.0210 | 23% |
| Sc–O | 2.298 | 1 | 0.0055 | 0.0061 | 0.0084 | 0.0114 | 0.0162 | 0.0211 | 25% |
| Sc–O | 2.833 | 1 | 0.0058 | 0.0074 | 0.0112 | 0.0156 | 0.0225 | 0.0296 | −11% |
| Sc–O | 2.839 | 1 | 0.0058 | 0.0075 | 0.0113 | 0.0158 | 0.0228 | 0.0300 | −8% |
| Pd–O | 2.016 | 1 | 0.0023 | 0.0023 | 0.0025 | 0.0029 | 0.0036 | 0.0045 | 72% |
| Pd–O | 2.016 | 1 | 0.0023 | 0.0023 | 0.0025 | 0.0029 | 0.0036 | 0.0045 | 71% |
| Pd–O | 2.018 | 1 | 0.0024 | 0.0024 | 0.0026 | 0.0030 | 0.0037 | 0.0046 | 72% |
| Pd–O | 2.019 | 1 | 0.0024 | 0.0024 | 0.0026 | 0.0029 | 0.0037 | 0.0046 | 71% |
| Pd–O | 2.025 | 1 | 0.0024 | 0.0024 | 0.0026 | 0.0030 | 0.0038 | 0.0048 | 70% |
| Pd–O | 2.026 | 1 | 0.0024 | 0.0024 | 0.0026 | 0.0030 | 0.0038 | 0.0048 | 72% |
| Pd–O | 2.032 | 1 | 0.0024 | 0.0024 | 0.0026 | 0.0030 | 0.0038 | 0.0047 | 70% |
| Pd–O | 2.032 | 1 | 0.0024 | 0.0024 | 0.0026 | 0.0030 | 0.0038 | 0.0047 | 70% |
| Th–O | 2.351 | 1 | 0.0030 | 0.0032 | 0.0039 | 0.0049 | 0.0067 | 0.0087 | 45% |
| Th–O | 2.351 | 1 | 0.0030 | 0.0032 | 0.0039 | 0.0049 | 0.0067 | 0.0086 | 49% |
| Th–O | 2.368 | 1 | 0.0031 | 0.0033 | 0.0041 | 0.0052 | 0.0071 | 0.0091 | 47% |
| Th–O | 2.369 | 1 | 0.0031 | 0.0033 | 0.0041 | 0.0052 | 0.0071 | 0.0092 | 46% |
| Th–O | 2.381 | 1 | 0.0034 | 0.0038 | 0.0049 | 0.0064 | 0.0089 | 0.0115 | 44% |
| Th–O | 2.382 | 1 | 0.0034 | 0.0038 | 0.0049 | 0.0064 | 0.0089 | 0.0115 | 43% |
| Th–O | 2.392 | 1 | 0.0033 | 0.0035 | 0.0044 | 0.0057 | 0.0078 | 0.0101 | 45% |
| Th–O | 2.392 | 1 | 0.0033 | 0.0035 | 0.0044 | 0.0056 | 0.0078 | 0.0100 | 45% |
| Th–O | 2.402 | 1 | 0.0032 | 0.0034 | 0.0042 | 0.0054 | 0.0074 | 0.0096 | 46% |
| Th–O | 2.403 | 1 | 0.0032 | 0.0034 | 0.0043 | 0.0054 | 0.0075 | 0.0096 | 45% |
| Th–O | 2.407 | 1 | 0.0035 | 0.0038 | 0.0048 | 0.0063 | 0.0088 | 0.0113 | 36% |
| Th–O | 2.407 | 1 | 0.0035 | 0.0038 | 0.0048 | 0.0063 | 0.0087 | 0.0113 | 33% |
| Th–O | 2.411 | 1 | 0.0035 | 0.0039 | 0.0050 | 0.0066 | 0.0092 | 0.0120 | 30% |
| Th–O | 2.412 | 1 | 0.0035 | 0.0039 | 0.0051 | 0.0067 | 0.0093 | 0.0120 | 33% |
| Th–O | 2.414 | 1 | 0.0035 | 0.0039 | 0.0051 | 0.0067 | 0.0093 | 0.0120 | 30% |
| Th–O | 2.415 | 1 | 0.0035 | 0.0039 | 0.0051 | 0.0067 | 0.0093 | 0.0121 | 33% |
| Th–O | 2.427 | 1 | 0.0030 | 0.0034 | 0.0044 | 0.0058 | 0.0080 | 0.0103 | 39% |
| Th–O | 2.430 | 1 | 0.0031 | 0.0034 | 0.0045 | 0.0059 | 0.0081 | 0.0105 | 35% |
| Th–O | 2.430 | 1 | 0.0036 | 0.0039 | 0.0051 | 0.0066 | 0.0092 | 0.0119 | 36% |
| Th–O | 2.431 | 1 | 0.0036 | 0.0039 | 0.0051 | 0.0067 | 0.0093 | 0.0121 | 32% |
| Th–O | 2.431 | 1 | 0.0030 | 0.0032 | 0.0039 | 0.0049 | 0.0067 | 0.0086 | 47% |
| Th–O | 2.431 | 1 | 0.0030 | 0.0032 | 0.0039 | 0.0049 | 0.0067 | 0.0086 | 47% |
| Th–O | 2.441 | 1 | 0.0035 | 0.0039 | 0.0051 | 0.0066 | 0.0093 | 0.0120 | 36% |
| Th–O | 2.442 | 1 | 0.0035 | 0.0039 | 0.0051 | 0.0066 | 0.0093 | 0.0120 | 32% |
| Th–O | 2.453 | 1 | 0.0036 | 0.0039 | 0.0049 | 0.0064 | 0.0090 | 0.0116 | 41% |
| Th–O | 2.455 | 1 | 0.0036 | 0.0039 | 0.0049 | 0.0064 | 0.0089 | 0.0116 | 38% |
| Th–O | 2.486 | 1 | 0.0037 | 0.0042 | 0.0057 | 0.0075 | 0.0106 | 0.0138 | 28% |
| Th–O | 2.487 | 1 | 0.0037 | 0.0042 | 0.0057 | 0.0075 | 0.0106 | 0.0138 | 28% |
| Th–O | 2.556 | 1 | 0.0042 | 0.0049 | 0.0070 | 0.0095 | 0.0135 | 0.0177 | 17% |
| Th–O | 2.558 | 1 | 0.0042 | 0.0049 | 0.0070 | 0.0094 | 0.0135 | 0.0176 | 17% |
| Th–O | 2.659 | 1 | 0.0049 | 0.0060 | 0.0090 | 0.0124 | 0.0179 | 0.0235 | 12% |
| Th–O | 2.659 | 1 | 0.0049 | 0.0061 | 0.0091 | 0.0126 | 0.0182 | 0.0239 | 11% |

Where a shell is narrow, a measurement sees its thermal σ² and the static variance of its lengths added together. By kind, and split at any gap of over 0.2 Å, these are:

| Pair | Contacts in the primitive cell | Mean length (Å) | Static variance (Å²) | Thermal σ² at 20 K (Å²) | At 300 K | Range of lengths (Å) | Range of σ² at 300 K |
| --- | --- | --- | --- | --- | --- | --- | --- |
| Sc–O from 2.10 Å | 12 | 2.206 | 0.0046 | 0.0047 | 0.0088 | 2.105 to 2.298 | 0.0060 to 0.0114 |
| Sc–O from 2.83 Å | 2 | 2.836 | 0.0000 | 0.0058 | 0.0157 | 2.833 to 2.839 | 0.0156 to 0.0158 |
| Pd–O | 8 | 2.023 | 0.0000 | 0.0024 | 0.0030 | 2.016 to 2.032 | 0.0029 to 0.0030 |
| Th–O | 32 | 2.439 | 0.0054 | 0.0035 | 0.0067 | 2.351 to 2.659 | 0.0049 to 0.0126 |

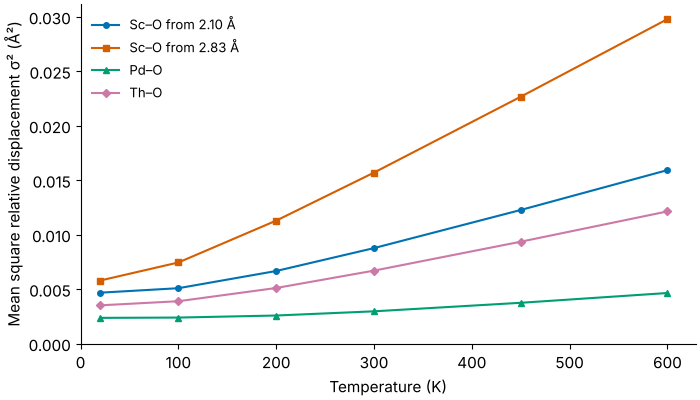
The mean σ² of each kind of near contact in F1. A stiff bond has a small value that rises slowly.

### Pair distribution

Every pair within 13.5 Å adds a Gaussian of variance σ² at its distance. With ρᵢⱼ(r) the pairs of two elements per Å and per atom, each counted from both of its atoms, ρ the atoms per Å³ and w an element's weight, G(r) = Σ wᵢ·wⱼ·ρᵢⱼ(r)/(⟨w⟩²·r) − 4πr·ρ. Here ρ = 1/13.688. For X-rays w is taken as the atomic number, and for neutrons it is the natural element's scattering length in pymatgen's table. At 300 K, in 1/Å²:

| r (Å) | X-rays | neutrons |
| --- | --- | --- |
| 1.20 | −1.10 | −1.10 |
| 1.30 | −1.19 | −1.19 |
| 1.40 | −1.29 | −1.29 |
| 1.50 | −1.38 | −1.38 |
| 1.60 | −1.47 | −1.47 |
| 1.70 | −1.56 | −1.56 |
| 1.80 | −1.65 | −1.65 |
| 1.90 | −1.63 | −1.56 |
| 2.00 | −0.60 | 0.32 |
| 2.10 | −1.19 | 0.59 |
| 2.20 | −1.47 | 0.54 |
| 2.30 | 0.13 | 1.98 |
| 2.40 | 2.59 | 4.38 |
| 2.50 | 0.67 | 1.80 |
| 2.60 | −1.40 | −0.28 |
| 2.70 | −1.83 | 0.07 |
| 2.80 | −1.79 | 0.26 |
| 2.90 | −2.10 | −0.51 |
| 3.00 | −2.46 | −1.65 |
| 3.10 | −0.97 | −1.82 |
| 3.20 | 1.59 | −1.46 |
| 3.30 | −0.37 | −1.84 |
| 3.40 | −2.29 | −1.78 |
| 3.50 | −2.12 | −1.10 |
| 3.60 | −1.17 | −0.48 |
| 3.70 | −0.65 | −0.09 |
| 3.80 | 2.37 | 1.23 |
| 3.90 | 13.17 | 3.80 |
| 4.00 | 9.92 | 2.38 |
| 4.10 | 3.69 | 0.06 |
| 4.20 | −0.04 | −1.01 |
| 4.30 | −1.11 | −0.41 |
| 4.40 | −1.65 | 0.56 |
| 4.50 | −0.44 | 2.27 |
| 4.60 | 0.49 | 3.19 |
| 4.70 | 0.02 | 2.53 |
| 4.80 | −0.10 | 1.91 |
| 4.90 | −1.31 | 0.09 |
| 5.00 | −3.37 | −2.10 |
| 5.10 | −3.86 | −2.88 |
| 5.20 | −3.57 | −2.62 |
| 5.30 | −3.30 | −2.45 |
| 5.40 | −2.59 | −2.50 |
| 5.50 | 0.09 | −1.79 |
| 5.60 | −0.52 | −1.90 |
| 5.70 | 0.40 | −1.26 |
| 5.80 | 0.86 | 0.09 |
| 5.90 | −0.47 | 0.95 |
| 6.00 | 0.15 | 2.22 |
| 6.10 | 0.36 | 2.31 |
| 6.20 | 0.40 | 1.43 |
| 6.30 | −0.35 | 0.42 |
| 6.40 | −0.14 | −0.36 |
| 6.50 | 0.19 | −0.39 |
| 6.60 | −0.70 | −0.37 |
| 6.70 | 3.10 | 0.48 |
| 6.80 | 6.78 | 1.72 |
| 6.90 | 3.46 | 1.56 |
| 7.00 | 0.82 | 0.96 |
| 7.10 | −0.33 | 1.07 |
| 7.20 | −1.48 | 0.68 |
| 7.30 | −1.80 | −0.50 |
| 7.40 | −1.47 | −1.34 |
| 7.50 | −1.34 | −1.83 |
| 7.60 | −2.00 | −1.93 |
| 7.70 | −2.02 | −1.76 |
| 7.80 | −0.29 | −1.07 |
| 7.90 | −1.10 | −1.07 |
| 8.00 | −1.49 | −1.03 |

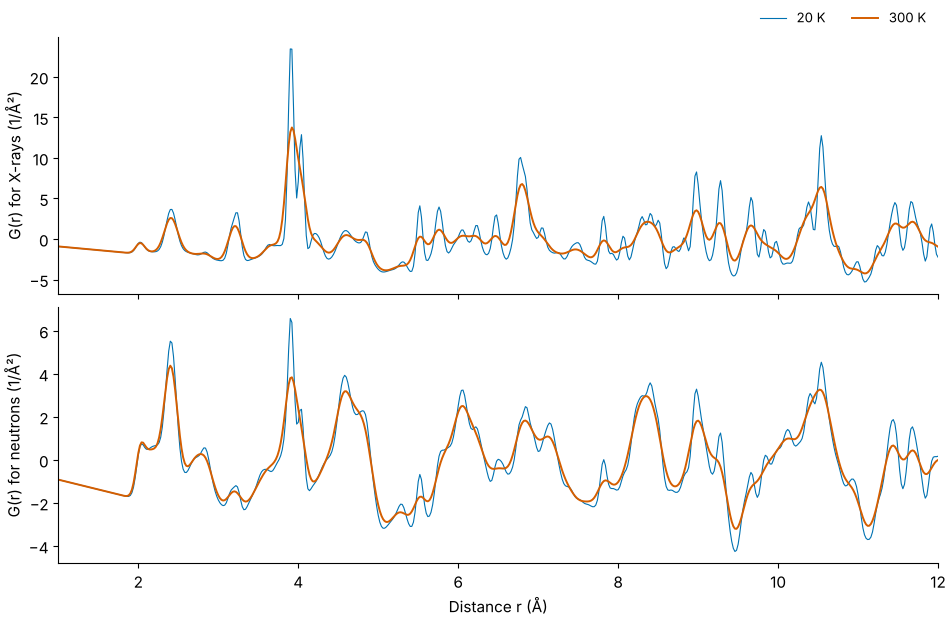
The reduced pair distribution function of F1 at 20 and 300 K, weighted for X-rays and for neutrons. The peaks' widths come from harmonic vibration alone, with no instrument's blur.

### Kinetic energies and isotopes

An atom's kinetic energy K is half of its share of every mode's energy, and its mean force constant is its mass times its mean square angular frequency. K exceeds the classical 3kT/2 by an amount that, when hot, goes as the force constant over the mass, so among one element's sites the stiffest draws the heavy isotopes most. Modes too soft to count elsewhere are given their classical energy here. For a nominal isotope one unit heavier than the element's mean mass m, whether or not it has one, ln β = (K/kT − 3/2)/(m + 1), to first order in the mass. For the first site below at 300 K that is (51.644/25.852 − 1.5)/(16.00 + 1) = 29.28×10⁻³. Between two phases at equilibrium the difference of their 1000 ln β is the vibrational part of the fractionation, per thousand. In the heaviest elements the nucleus's size matters more.

| Element | Atoms | Nearest neighbour (Å) | K at 20 K (meV) | K at 300 K | K at 600 K | Force constant (N/m) | 1000 ln β at 300 K | At 600 K |
| --- | --- | --- | --- | --- | --- | --- | --- | --- |
| O | 1 | 2.016 | 38.091 | 51.644 | 84.430 | 179 | 29.28 | 7.82 |
| O | 1 | 2.032 | 37.733 | 51.125 | 84.114 | 170 | 28.10 | 7.46 |
| O | 1 | 2.018 | 34.367 | 49.525 | 83.256 | 148 | 24.46 | 6.48 |
| O | 1 | 2.201 | 36.668 | 50.404 | 83.702 | 159 | 26.46 | 6.99 |
| O | 1 | 2.138 | 33.909 | 48.825 | 82.833 | 136 | 22.86 | 6.00 |
| O | 1 | 2.025 | 41.183 | 53.238 | 85.286 | 201 | 32.90 | 8.79 |
| O | 1 | 2.019 | 34.330 | 49.514 | 83.250 | 148 | 24.43 | 6.48 |
| O | 1 | 2.016 | 38.105 | 51.652 | 84.435 | 179 | 29.30 | 7.83 |
| O | 1 | 2.200 | 36.728 | 50.437 | 83.720 | 160 | 26.53 | 7.01 |
| O | 1 | 2.369 | 35.708 | 49.786 | 83.358 | 150 | 25.05 | 6.60 |
| O | 1 | 2.137 | 34.013 | 48.881 | 82.863 | 137 | 22.99 | 6.04 |
| O | 1 | 2.032 | 37.892 | 51.230 | 84.174 | 172 | 28.34 | 7.53 |
| O | 1 | 2.368 | 35.738 | 49.801 | 83.366 | 150 | 25.08 | 6.61 |
| Sc | 1 | 2.105 | 22.268 | 43.446 | 79.959 | 173 | 3.93 | 1.01 |
| Sc | 1 | 2.105 | 22.256 | 43.444 | 79.959 | 173 | 3.93 | 1.01 |
| Pd | 1 | 2.016 | 17.860 | 42.602 | 79.560 | 344 | 1.38 | 0.36 |
| Pd | 1 | 2.016 | 17.889 | 42.614 | 79.567 | 345 | 1.38 | 0.36 |
| Th | 1 | 2.351 | 12.069 | 40.303 | 78.332 | 287 | 0.25 | 0.06 |
| Th | 1 | 2.382 | 11.384 | 40.150 | 78.254 | 258 | 0.23 | 0.06 |
| Th | 1 | 2.351 | 12.080 | 40.306 | 78.334 | 288 | 0.25 | 0.06 |
| Th | 1 | 2.381 | 11.389 | 40.152 | 78.255 | 259 | 0.23 | 0.06 |

## Limits

As a test, six supercells were drawn from the harmonic phonons' own distribution of displacements, with zero-point motion. This is the rms force that the harmonic constants miss in them, as a share of the whole, at the first of 100, 300 and 600 K where it passes 40%. A large share need not shift an element's mean frequency much.

| T (K) | All atoms of F1 | O | Sc | Pd | Th |
| --- | --- | --- | --- | --- | --- |
| 600 | 31% | 31% | 43% | 24% | 29% |

The motion is harmonic, so the peaks are symmetric. These values have no error bar of their own. As relaxed in the potential, F1 has only the symmetry P1 within the tolerance used, so tensors' entries that DFT's C2 forbids, and small differences between its equal sites, shouldn't be trusted. This potential isn't exactly invariant under rotation, so that need not be a real distortion. For Sc in F1 43% of the rms force isn't harmonic at 600 K, so that element's motion is rough from there. No separate long-range electric term is added to the phonons, so the splitting of longitudinal from transverse optical modes is missing at Γ and rough near it.
